# Piezoelectricity, polarisation and second harmonics: CsAl3HgH12, polymorph F1

The nominal charges in CsAl3HgH12 are Cs +1, Al +3, Hg +2 and H -1.

The state of this polymorph that was run is F1-1.

## Strained cells

The point group 1 has no inversion centre, so a strain can polarise the crystal. The relaxed cell was strained in each of the six ways, in both senses, with the atoms held at their fractional places. Each cell gave its polarisation as a Berry phase, its stress and its forces, in r²SCAN+rVV10 in our DFT code, on a mesh of 5×4×3 k-points. Shears are engineering strains, and a positive stress is a tension. The phases are along the cell's three vectors, in cycles, and only their changes mean anything. For each cell our DFT code printed the axis, the mesh, and the electronic, ionic and total phases, and returned the stress in GPa, as xx, yy, zz, yz, xz and xy, and the forces in eV/Å:

```
strain xx +1%
b1 5×4×3 0.05076639 53.94591489 53.99668128
b2 5×4×3 0.62798976 38.77916044 39.40715019
b3 5×4×3 0.04828906 56.71491789 56.76320694
stress 0.9028 0.1247 0.1776 -0.0617 -0.0011 -0.0094
H1 -0.00003 -0.00259 -0.00835
H2 -0.00585 0.01811 0.00274
H3 -0.00041 -0.00038 -0.01254
H4 0.00071 -0.00217 0.00969
H5 0.04531 0.01214 -0.01395
H6 -0.04555 0.01231 -0.01386
H7 -0.00021 0.00474 -0.00725
H8 -0.04275 -0.01630 0.01394
H9 0.04433 -0.01606 0.01364
H10 -0.00020 -0.00590 0.00375
H11 0.00017 0.00314 0.00775
H12 0.00511 -0.01732 -0.00116
H13 -0.00003 -0.00307 -0.00730
H14 -0.03531 0.05855 0.00708
H15 -0.04633 0.01194 -0.01434
H16 -0.00008 0.00047 0.01144
H17 0.00032 -0.00098 -0.00974
H18 0.04663 0.01203 -0.01462
H19 0.00004 0.00263 -0.00765
H20 -0.04390 -0.01501 0.01456
H21 0.04299 -0.01587 0.01494
H22 -0.00030 -0.00637 0.00114
H23 -0.00007 0.00420 0.00599
H24 0.03641 -0.05836 -0.00706
Al1 -0.00038 -0.00295 -0.00048
Al2 -0.00054 0.00000 0.01062
Al3 0.00118 0.00944 -0.00710
Al4 -0.00033 -0.00442 0.00059
Al5 -0.00017 -0.00577 0.01022
Al6 -0.00040 0.01572 -0.00377
Cs1 0.00005 0.00557 -0.00361
Cs2 0.00022 0.00257 0.00031
Hg1 -0.00064 0.00189 0.00057
Hg2 0.00010 -0.00194 0.00379

strain xx -1%
b1 5×4×3 0.05056498 53.94591489 53.99647987
b2 5×4×3 0.62808818 38.77916044 39.40724862
b3 5×4×3 0.04906808 56.71491789 56.76398596
stress -0.9423 -0.1088 -0.1741 0.0660 0.0007 0.0093
H1 0.00030 0.00122 0.00781
H2 0.00426 -0.01518 -0.00255
H3 0.00044 0.00030 0.01037
H4 -0.00013 0.00169 -0.00971
H5 -0.05186 -0.01201 0.01447
H6 0.05231 -0.01186 0.01434
H7 -0.00008 -0.00449 0.00648
H8 0.04927 0.01616 -0.01352
H9 -0.05056 0.01591 -0.01334
H10 -0.00004 0.00568 -0.00332
H11 -0.00021 -0.00230 -0.00727
H12 -0.00500 0.01652 0.00135
H13 -0.00002 0.00155 0.00656
H14 0.03465 -0.05805 -0.00723
H15 0.05305 -0.01181 0.01468
H16 0.00050 -0.00077 -0.01075
H17 -0.00035 0.00104 0.00819
H18 -0.05312 -0.01199 0.01450
H19 0.00001 -0.00259 0.00687
H20 0.05019 0.01507 -0.01419
H21 -0.04984 0.01550 -0.01425
H22 0.00026 0.00565 -0.00071
H23 -0.00017 -0.00267 -0.00574
H24 -0.03498 0.05821 0.00686
Al1 -0.00023 0.00272 0.00025
Al2 0.00037 0.00093 -0.01065
Al3 -0.00024 -0.00933 0.00676
Al4 0.00061 0.00415 -0.00086
Al5 0.00007 0.00645 -0.01076
Al6 0.00039 -0.01516 0.00443
Cs1 0.00007 -0.00654 0.00402
Cs2 -0.00004 -0.00229 -0.00007
Hg1 0.00061 -0.00541 0.00103
Hg2 -0.00048 0.00372 -0.00408

strain yy +1%
b1 5×4×3 0.05068989 53.94591489 53.99660477
b2 5×4×3 0.62842153 38.77916044 39.40758196
b3 5×4×3 0.04839432 56.71491789 56.76331221
stress 0.1249 0.9618 0.2480 0.0205 -0.0051 -0.0390
H1 0.00016 -0.07146 -0.00718
H2 -0.05846 0.22990 0.02691
H3 -0.00016 0.00347 -0.00942
H4 0.00066 -0.00136 0.00508
H5 -0.01078 0.02346 -0.01081
H6 0.01099 0.02352 -0.01096
H7 -0.00026 0.03402 -0.02097
H8 0.01315 -0.02661 0.01131
H9 -0.01267 -0.02623 0.01084
H10 -0.00002 -0.02123 0.01918
H11 -0.00007 0.06395 0.00303
H12 0.05640 -0.22890 -0.02645
H13 0.00005 -0.07312 -0.00728
H14 -0.09598 0.16236 0.01787
H15 0.01044 0.02357 -0.00978
H16 0.00026 0.00399 0.00669
H17 0.00022 0.00793 -0.00684
H18 -0.01039 0.02392 -0.01008
H19 0.00003 0.03266 -0.01787
H20 0.01255 -0.02485 0.01086
H21 -0.01345 -0.02507 0.01146
H22 0.00015 -0.02930 0.02805
H23 -0.00025 0.07191 0.00337
H24 0.09636 -0.16239 -0.01781
Al1 -0.00062 -0.00233 -0.02885
Al2 0.00023 0.01023 0.04460
Al3 0.00070 -0.00438 -0.00372
Al4 0.00017 -0.00326 -0.03148
Al5 0.00038 0.02318 0.03816
Al6 -0.00005 -0.00972 -0.00989
Cs1 -0.00038 -0.00605 -0.00496
Cs2 0.00047 -0.02054 -0.00451
Hg1 0.00024 -0.01331 -0.00045
Hg2 -0.00003 0.01200 0.00188

strain yy -1%
b1 5×4×3 0.05065004 53.94591489 53.99656493
b2 5×4×3 0.62765447 38.77916044 39.40681491
b3 5×4×3 0.04893544 56.71491789 56.76385332
stress -0.1087 -1.0038 -0.2471 -0.0241 0.0050 0.0411
H1 0.00010 0.07610 0.00493
H2 0.06061 -0.23658 -0.02853
H3 0.00017 -0.00544 0.00740
H4 -0.00013 0.00122 -0.00502
H5 0.01085 -0.02295 0.01103
H6 -0.01087 -0.02268 0.01115
H7 -0.00002 -0.03934 0.02148
H8 -0.01322 0.02580 -0.01086
H9 0.01306 0.02542 -0.01050
H10 -0.00022 0.02586 -0.02006
H11 0.00005 -0.06866 -0.00038
H12 -0.06004 0.23774 0.02826
H13 -0.00011 0.07794 0.00488
H14 0.10039 -0.16548 -0.01891
H15 -0.01040 -0.02301 0.00982
H16 0.00017 -0.00412 -0.00583
H17 -0.00025 -0.01008 0.00537
H18 0.01061 -0.02346 0.00968
H19 0.00001 -0.03808 0.01823
H20 -0.01282 0.02441 -0.01036
H21 0.01316 0.02417 -0.01067
H22 -0.00018 0.03385 -0.02918
H23 0.00002 -0.07635 -0.00090
H24 -0.09986 0.16588 0.01834
Al1 0.00005 0.00388 0.02915
Al2 -0.00046 -0.01135 -0.04546
Al3 0.00024 0.00515 0.00338
Al4 0.00008 0.00458 0.03170
Al5 -0.00052 -0.02575 -0.03916
Al6 0.00003 0.01130 0.01092
Cs1 0.00056 0.00702 0.00509
Cs2 -0.00033 0.02341 0.00487
Hg1 -0.00034 0.00979 0.00227
Hg2 -0.00033 -0.01020 -0.00213

strain zz +1%
b1 5×4×3 0.05063604 53.94591489 53.99655093
b2 5×4×3 0.62835945 38.77916044 39.40751989
b3 5×4×3 0.04655618 56.71491789 56.76147406
stress 0.1834 0.2525 1.0273 -0.0573 0.0004 0.0015
H1 0.00003 -0.01259 -0.04939
H2 0.00290 -0.00005 -0.00017
H3 0.00005 -0.01122 -0.12692
H4 -0.00052 0.00921 0.14373
H5 -0.01558 0.00959 -0.03034
H6 0.01557 0.00981 -0.03091
H7 -0.00008 -0.01205 -0.04544
H8 0.01867 -0.01277 0.03560
H9 -0.01871 -0.01265 0.03592
H10 -0.00015 0.01809 0.03812
H11 -0.00015 0.01268 0.07427
H12 -0.00285 0.00191 -0.00129
H13 0.00004 -0.01361 -0.04890
H14 -0.00340 0.00076 -0.00155
H15 0.01612 0.00845 -0.03015
H16 0.00141 0.00936 0.13946
H17 -0.00007 -0.01148 -0.12661
H18 -0.01610 0.00865 -0.03061
H19 0.00014 -0.00941 -0.04494
H20 0.01703 -0.01317 0.03909
H21 -0.01690 -0.01307 0.03880
H22 -0.00064 0.01839 0.04310
H23 0.00013 0.01262 0.07580
H24 0.00334 -0.00008 -0.00334
Al1 -0.00025 0.05160 0.00369
Al2 0.00092 -0.04109 -0.05045
Al3 0.00001 -0.00656 -0.00598
Al4 0.00041 0.05484 0.00599
Al5 -0.00105 -0.06535 -0.04321
Al6 0.00003 0.00073 0.00361
Cs1 -0.00036 0.01002 -0.00887
Cs2 0.00045 0.00137 -0.01295
Hg1 -0.00001 -0.00864 0.01182
Hg2 -0.00036 0.00573 0.00301

strain zz -1%
b1 5×4×3 0.05070155 53.94591489 53.99661643
b2 5×4×3 0.62770461 38.77916044 39.40686505
b3 5×4×3 0.05080176 56.71491789 56.76571964
stress -0.1680 -0.2425 -1.0879 0.0586 -0.0009 -0.0017
H1 0.00025 0.00989 0.05517
H2 -0.00465 0.00320 0.00032
H3 -0.00005 0.01158 0.13536
H4 0.00121 -0.00951 -0.15342
H5 0.01625 -0.00927 0.03020
H6 -0.01606 -0.00920 0.03080
H7 -0.00020 0.01376 0.04579
H8 -0.01905 0.01239 -0.03499
H9 0.01944 0.01227 -0.03544
H10 -0.00011 -0.01988 -0.03794
H11 0.00013 -0.01082 -0.08137
H12 0.00291 -0.00295 0.00137
H13 -0.00011 0.01081 0.05438
H14 0.00328 0.00046 0.00144
H15 -0.01675 -0.00802 0.02974
H16 -0.00108 -0.01111 -0.14798
H17 0.00006 0.01202 0.13609
H18 0.01698 -0.00831 0.02977
H19 -0.00006 0.01087 0.04540
H20 -0.01757 0.01338 -0.03867
H21 0.01687 0.01282 -0.03808
H22 0.00062 -0.02054 -0.04354
H23 -0.00038 -0.01010 -0.08339
H24 -0.00226 -0.00080 0.00305
Al1 -0.00036 -0.05277 -0.00528
Al2 -0.00121 0.04218 0.05393
Al3 0.00098 0.00728 0.00533
Al4 -0.00018 -0.05634 -0.00784
Al5 0.00106 0.06748 0.04548
Al6 -0.00004 0.00024 -0.00408
Cs1 0.00051 -0.01093 0.01011
Cs2 -0.00030 -0.00148 0.01477
Hg1 -0.00006 0.00471 -0.01235
Hg2 0.00001 -0.00331 -0.00413

strain yz +2%
b1 5×4×3 0.05086827 53.94591489 53.99678316
b2 5×4×3 0.62478418 38.77916044 39.40394462
b3 5×4×3 0.04864773 56.71491789 56.76356561
stress -0.1168 0.0403 -0.1252 0.7063 -0.0002 -0.0104
H1 0.00010 -0.03678 -0.05530
H2 -0.01539 0.05841 0.00347
H3 0.00011 -0.04398 -0.01270
H4 -0.00057 0.02974 0.00404
H5 0.01140 -0.03978 0.02753
H6 -0.01099 -0.03986 0.02786
H7 -0.00009 -0.06324 -0.01420
H8 -0.01697 0.04308 -0.03114
H9 0.01694 0.04272 -0.03056
H10 0.00008 0.05172 0.02356
H11 0.00023 0.03632 0.05881
H12 0.01402 -0.05470 -0.00202
H13 0.00006 -0.03446 -0.06235
H14 -0.02550 0.03804 0.00395
H15 -0.01172 -0.03727 0.02412
H16 -0.00105 0.03242 0.02949
H17 -0.00007 -0.03510 -0.01559
H18 0.01201 -0.03745 0.02455
H19 -0.00004 -0.05667 -0.00958
H20 -0.01538 0.04045 -0.03267
H21 0.01563 0.04057 -0.03216
H22 0.00011 0.06904 0.02541
H23 -0.00001 0.03771 0.05283
H24 0.02338 -0.03811 -0.00409
Al1 -0.00016 -0.06255 0.08534
Al2 0.00043 0.09251 -0.06593
Al3 0.00019 0.00187 -0.01944
Al4 0.00024 -0.06959 0.10229
Al5 -0.00004 0.07749 -0.10507
Al6 0.00023 -0.02740 -0.01258
Cs1 0.00107 0.00012 0.01842
Cs2 0.00185 0.00088 0.00323
Hg1 0.00002 -0.01558 -0.01162
Hg2 -0.00003 -0.00059 0.00208

strain yz -2%
b1 5×4×3 0.05047358 53.94591489 53.99638846
b2 5×4×3 0.63132821 38.77916044 39.41048864
b3 5×4×3 0.04876581 56.71491789 56.76368369
stress 0.1386 -0.0490 0.1069 -0.6972 -0.0005 0.0096
H1 0.00018 0.03442 0.05200
H2 0.01358 -0.05424 -0.00166
H3 -0.00009 0.04228 0.01077
H4 0.00124 -0.02960 -0.00342
H5 -0.00891 0.03859 -0.02492
H6 0.00871 0.03898 -0.02524
H7 -0.00018 0.06727 0.01821
H8 0.01431 -0.04186 0.02941
H9 -0.01396 -0.04151 0.02865
H10 -0.00035 -0.05660 -0.02758
H11 -0.00024 -0.03536 -0.05629
H12 -0.01355 0.05242 0.00116
H13 -0.00014 0.03194 0.05896
H14 0.02434 -0.03567 -0.00253
H15 0.00943 0.03600 -0.02182
H16 0.00134 -0.03205 -0.02894
H17 0.00006 0.03333 0.01365
H18 -0.00945 0.03608 -0.02266
H19 0.00012 0.06003 0.01364
H20 0.01254 -0.03899 0.03061
H21 -0.01336 -0.03958 0.03046
H22 -0.00014 -0.07439 -0.03012
H23 -0.00024 -0.03653 -0.05105
H24 -0.02145 0.03605 0.00335
Al1 -0.00042 0.05641 -0.07987
Al2 -0.00061 -0.08634 0.05997
Al3 0.00080 -0.00090 0.01737
Al4 -0.00004 0.06358 -0.09675
Al5 -0.00011 -0.07215 0.09914
Al6 -0.00029 0.02964 0.01219
Cs1 -0.00075 0.00017 -0.01678
Cs2 -0.00187 0.00350 -0.00146
Hg1 -0.00011 0.01486 0.01393
Hg2 -0.00031 0.00019 -0.00239

strain xz +2%
b1 5×4×3 0.04520732 53.94591489 53.99112221
b2 5×4×3 0.62820989 38.77916044 39.40737033
b3 5×4×3 0.04873895 56.71491789 56.76365684
stress -0.0033 0.0000 -0.0009 0.0013 0.6304 -0.1424
H1 -0.03994 -0.00089 0.00010
H2 0.00424 -0.01479 0.00453
H3 -0.04660 -0.00032 -0.00175
H4 0.03798 -0.00121 -0.00153
H5 -0.04923 0.01477 -0.01270
H6 -0.05222 -0.01512 0.01514
H7 -0.03072 0.00125 0.00072
H8 0.05777 -0.01868 0.01145
H9 0.06047 0.01963 -0.01433
H10 0.02638 -0.00123 -0.00085
H11 0.04096 0.00098 -0.00024
H12 -0.00330 0.01385 -0.00242
H13 -0.04080 -0.00092 0.00029
H14 0.01258 -0.02218 -0.00761
H15 -0.05084 -0.01562 0.01713
H16 0.03729 -0.00116 0.00342
H17 -0.04378 -0.00036 -0.00081
H18 -0.04855 0.01508 -0.01535
H19 -0.03096 0.00115 0.00056
H20 0.05920 -0.01683 0.01040
H21 0.06097 0.01864 -0.01269
H22 0.02185 -0.00127 -0.00196
H23 0.03938 0.00161 0.00044
H24 -0.01356 0.02149 0.00622
Al1 -0.03897 0.00177 -0.00069
Al2 0.05921 0.00047 0.00366
Al3 -0.01374 -0.00062 -0.00008
Al4 -0.03561 0.00123 -0.00018
Al5 0.06190 -0.00124 -0.00427
Al6 -0.01392 0.00034 -0.00002
Cs1 -0.00584 -0.00048 0.00065
Cs2 0.00148 0.00141 0.00180
Hg1 -0.01872 -0.00252 0.00130
Hg2 -0.00430 0.00179 -0.00031

strain xz -2%
b1 5×4×3 0.05612885 53.94591489 54.00204374
b2 5×4×3 0.62784357 38.77916044 39.40700401
b3 5×4×3 0.04868748 56.71491789 56.76360537
stress 0.0001 0.0202 -0.0036 0.0009 -0.6309 0.1420
H1 0.04021 -0.00116 0.00033
H2 -0.00589 0.01792 -0.00434
H3 0.04663 -0.00043 -0.00094
H4 -0.03744 0.00112 0.00228
H5 0.05205 -0.01560 0.01533
H6 0.04959 0.01459 -0.01251
H7 0.03044 0.00136 0.00036
H8 -0.06004 0.01986 -0.01393
H9 -0.05786 -0.01844 0.01169
H10 -0.02665 -0.00159 -0.00040
H11 -0.04098 0.00077 -0.00010
H12 0.00318 -0.01491 0.00241
H13 0.04073 -0.00129 0.00007
H14 -0.01324 0.02405 0.00806
H15 0.04800 0.01480 -0.01475
H16 -0.03684 0.00108 -0.00190
H17 0.04378 -0.00030 -0.00120
H18 0.05167 -0.01599 0.01732
H19 0.03106 0.00123 0.00053
H20 -0.06188 0.01851 -0.01321
H21 -0.05886 -0.01737 0.01017
H22 -0.02185 -0.00191 0.00103
H23 -0.03963 0.00103 -0.00091
H24 0.01509 -0.02304 -0.00664
Al1 0.03839 0.00121 -0.00005
Al2 -0.05932 -0.00106 -0.00388
Al3 0.01466 -0.00005 -0.00076
Al4 0.03582 0.00160 -0.00089
Al5 -0.06202 -0.00005 0.00368
Al6 0.01393 -0.00050 -0.00022
Cs1 0.00606 -0.00186 0.00137
Cs2 -0.00137 -0.00240 0.00038
Hg1 0.01865 -0.00284 0.00136
Hg2 0.00399 0.00165 0.00025

strain xy +2%
b1 5×4×3 0.05033574 53.94591489 53.99625063
b2 5×4×3 0.62802722 38.77916044 39.40718765
b3 5×4×3 0.04855853 56.71491789 56.76347641
stress -0.0148 -0.0771 0.0110 -0.0091 -0.1423 0.5738
H1 -0.04132 -0.00056 -0.00121
H2 0.03165 -0.11470 -0.01573
H3 -0.00892 -0.00027 -0.00114
H4 0.00090 0.00162 0.00072
H5 0.03660 -0.01615 0.01510
H6 0.03520 0.01535 -0.01271
H7 -0.00610 0.00069 -0.00035
H8 -0.05247 0.02189 -0.02087
H9 -0.04913 -0.02006 0.01862
H10 0.00601 -0.00105 0.00034
H11 0.04150 0.00036 0.00165
H12 -0.03236 0.11241 0.01099
H13 -0.04275 -0.00062 -0.00146
H14 0.12420 -0.20191 -0.02549
H15 0.03459 0.01498 -0.01217
H16 0.01343 -0.00116 0.00131
H17 -0.01090 0.00023 -0.00145
H18 0.03676 -0.01615 0.01381
H19 -0.00673 0.00105 -0.00037
H20 -0.04702 0.01976 -0.01795
H21 -0.04595 -0.01965 0.01720
H22 0.00348 -0.00169 -0.00001
H23 0.04299 0.00098 0.00112
H24 -0.12343 0.20361 0.02455
Al1 0.03304 -0.00056 -0.00180
Al2 -0.03839 0.00119 0.00292
Al3 0.01872 0.00051 -0.00077
Al4 0.03433 0.00014 -0.00160
Al5 -0.04399 0.00067 0.00120
Al6 0.02132 -0.00010 0.00047
Cs1 0.01694 -0.00267 0.00113
Cs2 0.01205 0.00164 0.00207
Hg1 0.01070 -0.00196 0.00125
Hg2 -0.00487 0.00219 0.00064

strain xy -2%
b1 5×4×3 0.05099271 53.94591489 53.99690760
b2 5×4×3 0.62801704 38.77916044 39.40717747
b3 5×4×3 0.04876201 56.71491789 56.76367989
stress 0.0226 0.0830 0.0047 0.0110 0.1419 -0.5741
H1 0.04158 -0.00075 -0.00126
H2 -0.03514 0.11609 0.01551
H3 0.00894 0.00014 -0.00156
H4 -0.00040 -0.00119 0.00042
H5 -0.03506 0.01511 -0.01309
H6 -0.03652 -0.01608 0.01470
H7 0.00581 0.00098 -0.00028
H8 0.05034 -0.02079 0.01921
H9 0.05150 0.02114 -0.02038
H10 -0.00627 -0.00060 -0.00012
H11 -0.04151 0.00045 0.00098
H12 0.03423 -0.11172 -0.01079
H13 0.04269 -0.00083 -0.00116
H14 -0.12195 0.19420 0.02412
H15 -0.03594 -0.01594 0.01377
H16 -0.01286 -0.00040 0.00068
H17 0.01090 -0.00022 -0.00060
H18 -0.03510 0.01508 -0.01262
H19 0.00681 0.00028 -0.00023
H20 0.04502 -0.01844 0.01653
H21 0.04745 0.02056 -0.01835
H22 -0.00356 -0.00058 0.00012
H23 -0.04319 0.00064 0.00100
H24 0.12194 -0.19564 -0.02346
Al1 -0.03367 0.00090 -0.00171
Al2 0.03820 -0.00001 0.00114
Al3 -0.01781 -0.00034 0.00026
Al4 -0.03409 -0.00010 -0.00167
Al5 0.04394 -0.00111 0.00213
Al6 -0.02134 0.00057 0.00071
Cs1 -0.01670 0.00264 -0.00166
Cs2 -0.01200 -0.00195 -0.00250
Hg1 -0.01064 -0.00171 0.00037
Hg2 0.00444 -0.00040 -0.00020
```

A change of one cycle is a polarisation of one electron's charge times that vector over the volume. For the strain zz the phases change by -0.00007, 0.00065, -0.00425 over 2%. Multiplying by the unstrained vectors, dividing by 420.52 Å³ and by the strain, and taking 1 e/Å² as 16.022 C/m² gives -0.001, -0.002, -0.074 C/m² along x, y and z. Here and below a 3×6 matrix has the polarisation along x, y and z as rows and the strains xx, yy, zz, yz, xz and xy as columns. With the atoms held, and averaged over the symmetry, the piezoelectric tensor e in C/m² is:

```
 0.002   0.000  -0.001   0.002  -0.060  -0.004
-0.004   0.010  -0.002  -0.049   0.003   0.000
-0.014  -0.009  -0.074  -0.001   0.000  -0.002
```

Real atoms don't stay put. The strain's forces on them, Λ, shift them by Φ⁻¹Λ, where Φ is the force constants, and the Born charges turn those shifts into a polarisation. The shifts, in Å for a strain of 1, are the following for one atom of each site, along x, y and z:

| Site | xx | yy | zz | yz | xz | xy |
| --- | --- | --- | --- | --- | --- | --- |
| H1 | -0.06 -0.04 -0.04 | 0.06 -0.94 0.13 | 0.02 -0.10 -0.57 | 0.11 -0.61 -0.20 | -0.34 0.04 0.00 | -2.28 -0.02 0.01 |
| H2 | -0.08 0.10 0.11 | 0.26 0.56 0.05 | 1.87 0.45 0.66 | -1.11 0.84 -0.83 | 1.14 -1.03 1.53 | 0.66 -0.09 -0.54 |
| H3 | -0.07 -0.15 -0.17 | 0.05 -0.57 -0.47 | 0.03 -0.15 -2.19 | 0.12 -2.12 0.07 | -2.18 0.08 -0.01 | -0.61 -0.03 0.00 |
| H4 | 0.03 0.05 0.22 | -0.04 0.50 0.45 | -0.17 -0.14 2.03 | -0.01 1.63 0.11 | 2.20 -0.10 -0.04 | 0.45 -0.11 0.02 |
| H5 | 0.59 0.43 -0.46 | -0.04 1.19 0.20 | -0.03 -0.05 -0.65 | 0.08 -0.89 -0.11 | -0.67 0.23 0.02 | 0.46 -1.79 -1.36 |
| H6 | -0.67 0.48 -0.43 | 0.12 1.12 0.16 | 0.08 -0.08 -0.65 | 0.12 -0.94 -0.11 | -0.67 -0.18 -0.07 | 0.46 1.74 1.35 |
| H7 | -0.01 0.00 -0.25 | -0.02 1.05 -1.36 | 0.02 0.15 -1.11 | 0.05 -1.01 0.15 | -1.21 0.02 0.00 | 2.37 -0.03 0.00 |
| H8 | -0.65 -0.65 0.43 | 0.10 -0.94 -0.24 | -0.01 -0.18 0.75 | 0.09 0.91 0.00 | 0.95 -0.20 -0.18 | -0.70 1.71 1.41 |
| H9 | 0.64 -0.68 0.42 | -0.04 -0.85 -0.17 | -0.06 -0.12 0.83 | 0.06 0.96 0.06 | 0.95 0.25 0.14 | -0.70 -1.76 -1.40 |
| H10 | -0.05 -0.15 0.21 | 0.08 -0.56 1.24 | 0.01 -0.07 0.91 | 0.10 0.87 -0.13 | 1.45 0.01 -0.04 | -2.63 -0.03 0.00 |
| H11 | -0.02 -0.12 0.06 | 0.02 1.14 -0.38 | 0.02 -0.09 0.71 | 0.09 0.52 0.14 | 0.87 0.03 0.00 | 2.18 -0.01 -0.01 |
| H12 | 0.35 0.19 -0.10 | -1.09 -0.59 0.70 | -0.85 -0.16 -0.02 | -0.73 0.63 0.91 | 0.35 -0.96 -0.46 | -1.35 -0.51 0.28 |
| H13 | -0.02 -0.02 -0.02 | 0.06 -0.79 0.23 | -0.01 0.15 -0.68 | 0.10 -0.53 0.00 | -0.46 0.03 -0.02 | -2.30 -0.02 0.02 |
| H14 | 0.33 0.28 -0.31 | -0.41 0.24 -0.42 | -0.80 -0.11 -1.04 | -0.95 0.47 0.34 | 0.13 0.54 -1.01 | -0.10 0.47 0.38 |
| H15 | -0.63 0.45 -0.41 | 0.12 1.15 0.33 | 0.04 0.05 -0.52 | 0.08 -0.99 -0.09 | -0.72 -0.16 -0.04 | 0.42 1.73 1.30 |
| H16 | -0.03 0.04 0.24 | 0.04 1.05 0.29 | 0.13 -0.05 2.12 | 0.06 1.62 -0.09 | 2.39 0.00 0.02 | 0.78 0.10 -0.02 |
| H17 | 0.00 -0.08 -0.08 | 0.08 -0.21 -0.31 | -0.03 0.27 -2.12 | 0.11 -1.71 0.11 | -2.17 0.07 0.00 | -0.58 -0.04 0.01 |
| H18 | 0.61 0.45 -0.42 | -0.03 1.24 0.38 | -0.10 0.05 -0.50 | 0.10 -0.95 -0.08 | -0.73 0.23 0.03 | 0.43 -1.75 -1.26 |
| H19 | -0.01 -0.01 -0.27 | -0.02 1.03 -1.42 | -0.03 0.12 -1.23 | 0.05 -1.09 0.10 | -1.27 0.04 0.00 | 2.24 -0.02 0.00 |
| H20 | -0.69 -0.63 0.47 | 0.09 -0.82 -0.22 | 0.00 -0.16 1.00 | 0.10 0.91 -0.16 | 1.08 -0.09 -0.14 | -0.62 1.70 1.40 |
| H21 | 0.61 -0.66 0.43 | -0.01 -0.76 -0.17 | 0.06 -0.16 0.95 | 0.07 0.93 -0.11 | 1.07 0.16 0.13 | -0.63 -1.77 -1.41 |
| H22 | -0.04 -0.14 0.17 | 0.08 -0.62 1.51 | 0.01 -0.19 1.25 | 0.07 0.98 -0.24 | 1.33 0.02 -0.02 | -2.45 -0.01 0.05 |
| H23 | 0.00 -0.09 0.08 | 0.00 1.22 -0.13 | -0.03 -0.01 0.89 | 0.06 0.65 0.25 | 0.70 0.01 0.01 | 2.13 -0.03 0.03 |
| H24 | 0.17 -0.06 -0.18 | -0.15 -0.32 0.01 | 0.08 0.47 -1.43 | -0.20 0.88 0.07 | 0.10 0.41 0.33 | -0.53 0.70 -0.34 |
| Al1 | -0.04 -0.05 -0.09 | 0.04 -0.06 -0.52 | 0.03 0.05 -0.83 | 0.10 -0.85 0.06 | -0.69 0.04 0.00 | 0.46 -0.02 0.00 |
| Al2 | -0.01 -0.13 0.18 | 0.03 0.35 0.52 | -0.03 -0.17 0.68 | 0.06 0.86 0.15 | 0.97 0.00 -0.03 | -0.62 -0.02 0.03 |
| Al3 | -0.03 -0.01 -0.10 | 0.04 0.15 -0.06 | 0.02 -0.10 0.07 | 0.08 0.10 -0.14 | 0.21 0.02 -0.02 | -0.07 -0.03 0.00 |
| Al4 | -0.01 -0.03 -0.03 | 0.04 0.07 -0.33 | -0.03 0.29 -0.69 | 0.09 -0.81 0.18 | -0.74 0.03 0.00 | 0.42 -0.03 0.02 |
| Al5 | -0.03 -0.13 0.20 | 0.04 0.38 0.34 | 0.03 -0.24 0.78 | 0.08 0.78 -0.23 | 1.09 0.02 0.02 | -0.54 0.00 0.01 |
| Al6 | -0.01 0.03 -0.06 | 0.03 0.06 0.03 | -0.03 -0.07 0.12 | 0.07 -0.04 -0.04 | 0.14 0.03 -0.02 | -0.11 -0.01 0.01 |
| Cs1 | -0.05 0.65 -0.27 | 0.14 -1.23 -0.22 | 0.13 0.93 -0.81 | 0.29 -0.93 0.28 | -1.00 0.14 -0.09 | 1.25 -0.10 0.04 |
| Cs2 | -0.03 0.25 -0.06 | 0.10 -2.32 -0.51 | -0.18 -0.52 -0.90 | 0.26 -0.83 -0.21 | -1.27 0.22 0.08 | 1.01 -0.03 -0.02 |
| Hg1 | -0.10 0.52 0.11 | 0.16 -1.92 -0.26 | -0.10 -0.58 1.50 | 0.21 -0.68 -0.72 | -2.03 0.02 -0.03 | 0.93 0.01 -0.02 |
| Hg2 | -0.01 -0.08 0.40 | 0.04 1.01 0.63 | -0.06 0.53 0.68 | 0.15 0.41 0.50 | -0.98 -0.02 -0.07 | 0.19 0.10 0.04 |

They add this to e, in C/m²:

```
-0.003   0.010   0.000   0.018  -0.134   0.103
 0.052  -0.202   0.017  -0.052   0.012   0.006
-0.011  -0.029  -0.043   0.009  -0.001   0.006
```

So the whole tensor is:

```
-0.001   0.011  -0.001   0.020  -0.195   0.100
 0.048  -0.192   0.016  -0.102   0.014   0.006
-0.025  -0.038  -0.117   0.008   0.000   0.005
```

Its largest entry has a size of 0.19 ± 0.01 C/m². Worked out again, it changes by 0.009 with every frequency raised by 0.04%, as the tests moved the first frozen mode, with its noise added in quadrature. With the field's response in HSE06 instead it is 0.19 C/m², which the error bar leaves out.

The same shifts lower the elastic constants by ΛᵀΦ⁻¹Λ/V, from a mean of 98.8 GPa for C₁₁, C₂₂ and C₃₃ with the atoms held to 56.0. At zero field, in GPa, they are:

```
77.0   5.7   8.9  -1.8  -0.1   0.1
 5.7  53.8  10.5   5.1   0.3   0.0
 8.9  10.5  37.3  -1.8   0.0   0.0
-1.8   5.1  -1.8  12.0   0.7  -0.1
-0.1   0.3   0.0   0.7   7.7  -2.1
 0.1   0.0   0.0  -0.1  -2.1  12.7
```

The response to a stress is d = e C⁻¹, in pC/N:

```
  0.01    0.01    0.09    3.19  -24.39    3.76
  0.60   -3.14    0.81   -7.09    2.91    0.91
  0.05   -0.13   -3.10    0.24    0.05    0.39
```

Over all directions, the largest longitudinal coefficient, the charge on two faces for a force across them, is 10.7 ± 0.9 pC/N, along (-0.76, 0.23, -0.60). Worked out again, it changes by 0.85 with every frequency raised by 0.04%, as the tests moved the first frozen mode, with its noise added in quadrature; by 0.02 with the Born charges raised by the program's estimate of their error. In quadrature those give 0.85. With the field's response in HSE06 instead it is 10.7 pC/N, which the error bar leaves out. The strained cells' mesh, cutoff and step weren't tested, and aren't in these error bars. In Kelvin's form, which doubles the shear constants, the lowest eigenvalue of the elastic constants is 13.7 GPa.

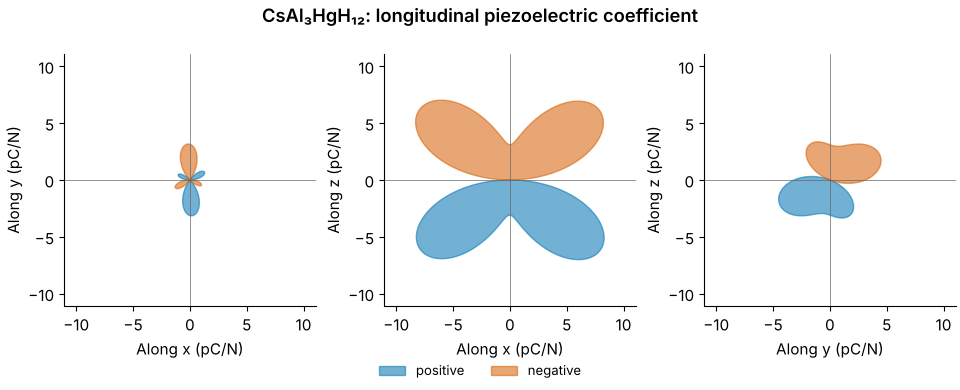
The longitudinal piezoelectric coefficient of polymorph F1 of CsAl3HgH12 in the three Cartesian planes. The distance from the centre is its size along that direction, and the colour its sign. A plane that looks empty has almost none.

## Polarisation

The point group 1 is polar. A polarisation has a meaning only against a non-polar reference, and the nearest centrosymmetric arrangement that was found in this cell needs an atom to move by 1.85 Å, so none is given.

## Second harmonics

Third-order perturbation theory in r²SCAN gives the electrons' static second-order susceptibility, half of which is the second-harmonic tensor. In pm/V, with the harmonic's polarisation as rows and the pump's pairs xx, yy, zz, yz, xz and xy as columns, it returned the susceptibility:

```
 0.0713  -0.3904   0.0487  -0.4585   3.0011   0.6750
 0.6750  -0.3561   1.9123   2.7509  -0.4585  -0.3904
 3.0011   2.7509  -3.2156   1.9123   0.0487  -0.4585
```

Halved and averaged over the symmetry, that is:

```
 0.036  -0.195   0.024  -0.229   1.501   0.338
 0.338  -0.178   0.956   1.375  -0.229  -0.195
 1.501   1.375  -1.608   0.956   0.024  -0.229
```

The largest static second-harmonic coefficient is d₃₃ = -1.608 ± 0.007 pm/V, and the root mean square for a powder is 1.55. That error bar is the program's own estimate, and leaves out the cutoff and the relaxation's tolerance, which can matter more. These are the limits at long wavelength. The indices' dispersion, which decides whether the phases can be matched, isn't included.

The error bars are numerical, and rounded up. They leave out the functional's own error, which is usually the larger, and all effects of temperature.

These are this log's own runs. The modes and the unstrained crystal's tensors are from those of the earlier logs, whose wall times name their builds.

```
Our DFT code, r²SCAN+rVV10, the stress and forces of a strained cell: 34 atoms (P1 at rest), 5×4×3 k-points, 500 eV, 7 s (median of 12 runs) on one NVIDIA H100 GPU
```

## Limits

All values are at 0 K, for a single domain.
